# Local structure and the atoms' vibrations: Na3Hg2HN6O19, polymorph F1

The nominal charges in Na3Hg2HN6O19 are Na +1, Hg +2, H +1, N +5 and O -2.

The phonons here are calculated in the learned interatomic potential that was used for the structure search.

Total scattering and X-ray absorption fine structure see distances between atoms, blurred by vibration. Neighbours tend to move together, so the blur is less than their separate motions would give. For two atoms joined by the unit vector d, the mean square relative displacement is σ² = d·U₁·d + d·U₂·d − 2⟨(d·u₁)(d·u₂)⟩, where U is an atom's own mean square displacement and the last term is summed over all the phonons with their phases.

Polymorph F1's values are those of ordering F1-1 (P2_1, 62 atoms) alone. It stands for 98% of the weight at 300 K, which is its own and that of any other orderings that weren't calculated and are assigned to it. It is periodic, so disorder among the sites isn't included.

## Polymorph F1

The phonons are the learned potential's, from a supercell of 3534 atoms and a mesh of 8×8×6 wave vectors. Distances are those of its static structure, with no thermal expansion.

### Near contacts

Each row is a set of contacts that symmetry makes equal, in the first shell of its two elements. Two elements are listed if their shortest distance is within 1.25 times the larger of their nearest-neighbour distances. A shell ends at the widest gap in their distances that begins within 1.35 times the shortest. σ² is in Å². The last column is the share of the two atoms' separate motion at 300 K that their moving together removes.

| Pair | Length (Å) | In the primitive cell | σ² at 20 K | σ² at 100 K | σ² at 200 K | σ² at 300 K | σ² at 450 K | σ² at 600 K | Correlation |
| --- | --- | --- | --- | --- | --- | --- | --- | --- | --- |
| H–O | 0.976 | 2 | 0.0050 | 0.0050 | 0.0050 | 0.0050 | 0.0050 | 0.0050 | 87% |
| Na–H | 2.778 | 2 | 0.0236 | 0.0251 | 0.0297 | 0.0356 | 0.0459 | 0.0572 | 46% |
| Hg–H | 2.542 | 2 | 0.0134 | 0.0137 | 0.0145 | 0.0155 | 0.0177 | 0.0203 | 69% |
| Hg–H | 2.608 | 2 | 0.0150 | 0.0154 | 0.0164 | 0.0178 | 0.0207 | 0.0242 | 63% |
| N–O | 1.230 | 2 | 0.0016 | 0.0016 | 0.0016 | 0.0016 | 0.0017 | 0.0018 | 96% |
| N–O | 1.231 | 2 | 0.0016 | 0.0016 | 0.0016 | 0.0016 | 0.0017 | 0.0018 | 96% |
| N–O | 1.232 | 2 | 0.0016 | 0.0016 | 0.0016 | 0.0016 | 0.0017 | 0.0018 | 97% |
| N–O | 1.233 | 2 | 0.0016 | 0.0016 | 0.0016 | 0.0017 | 0.0017 | 0.0018 | 96% |
| N–O | 1.235 | 2 | 0.0016 | 0.0016 | 0.0016 | 0.0016 | 0.0017 | 0.0018 | 95% |
| N–O | 1.237 | 2 | 0.0016 | 0.0016 | 0.0016 | 0.0017 | 0.0017 | 0.0018 | 96% |
| N–O | 1.238 | 2 | 0.0017 | 0.0017 | 0.0017 | 0.0017 | 0.0018 | 0.0019 | 96% |
| N–O | 1.239 | 2 | 0.0016 | 0.0016 | 0.0017 | 0.0017 | 0.0017 | 0.0018 | 96% |
| N–O | 1.239 | 2 | 0.0016 | 0.0016 | 0.0017 | 0.0017 | 0.0017 | 0.0018 | 95% |
| N–O | 1.256 | 2 | 0.0017 | 0.0017 | 0.0018 | 0.0018 | 0.0019 | 0.0020 | 95% |
| N–O | 1.256 | 2 | 0.0018 | 0.0018 | 0.0018 | 0.0019 | 0.0020 | 0.0022 | 96% |
| N–O | 1.257 | 2 | 0.0018 | 0.0018 | 0.0018 | 0.0018 | 0.0019 | 0.0021 | 97% |
| N–O | 1.259 | 2 | 0.0018 | 0.0018 | 0.0018 | 0.0018 | 0.0019 | 0.0021 | 94% |
| N–O | 1.260 | 2 | 0.0018 | 0.0018 | 0.0018 | 0.0019 | 0.0020 | 0.0021 | 96% |
| N–O | 1.262 | 2 | 0.0018 | 0.0018 | 0.0018 | 0.0018 | 0.0019 | 0.0021 | 95% |
| N–O | 1.276 | 2 | 0.0018 | 0.0019 | 0.0019 | 0.0019 | 0.0020 | 0.0022 | 94% |
| N–O | 1.279 | 2 | 0.0019 | 0.0019 | 0.0019 | 0.0020 | 0.0021 | 0.0023 | 95% |
| N–O | 1.286 | 2 | 0.0019 | 0.0019 | 0.0019 | 0.0020 | 0.0021 | 0.0023 | 95% |
| Na–N | 2.851 | 2 | 0.0057 | 0.0067 | 0.0098 | 0.0134 | 0.0192 | 0.0250 | 63% |
| Na–N | 2.891 | 2 | 0.0069 | 0.0089 | 0.0140 | 0.0196 | 0.0284 | 0.0374 | 60% |
| Na–N | 2.971 | 2 | 0.0065 | 0.0083 | 0.0128 | 0.0180 | 0.0260 | 0.0341 | 59% |
| Na–N | 2.978 | 2 | 0.0073 | 0.0113 | 0.0189 | 0.0270 | 0.0395 | 0.0522 | 47% |
| Na–N | 3.057 | 2 | 0.0072 | 0.0103 | 0.0167 | 0.0237 | 0.0345 | 0.0456 | 54% |
| Na–N | 3.063 | 2 | 0.0066 | 0.0091 | 0.0143 | 0.0202 | 0.0293 | 0.0386 | 60% |
| Na–N | 3.156 | 2 | 0.0066 | 0.0093 | 0.0149 | 0.0210 | 0.0305 | 0.0401 | 50% |
| Na–N | 3.171 | 2 | 0.0067 | 0.0093 | 0.0149 | 0.0211 | 0.0307 | 0.0404 | 53% |
| Na–N | 3.198 | 2 | 0.0074 | 0.0101 | 0.0162 | 0.0229 | 0.0333 | 0.0439 | 47% |
| Na–N | 3.248 | 2 | 0.0077 | 0.0113 | 0.0186 | 0.0266 | 0.0389 | 0.0514 | 39% |
| Na–N | 3.298 | 2 | 0.0064 | 0.0082 | 0.0125 | 0.0174 | 0.0250 | 0.0328 | 55% |
| Na–N | 3.338 | 2 | 0.0060 | 0.0077 | 0.0117 | 0.0162 | 0.0234 | 0.0306 | 54% |
| Na–N | 3.410 | 2 | 0.0084 | 0.0130 | 0.0219 | 0.0315 | 0.0462 | 0.0611 | 32% |
| Na–N | 3.410 | 2 | 0.0066 | 0.0090 | 0.0142 | 0.0200 | 0.0291 | 0.0383 | 57% |
| Na–N | 3.448 | 2 | 0.0083 | 0.0130 | 0.0221 | 0.0318 | 0.0467 | 0.0617 | 37% |
| Na–N | 3.514 | 2 | 0.0080 | 0.0116 | 0.0191 | 0.0273 | 0.0400 | 0.0528 | 36% |
| Na–O | 2.316 | 2 | 0.0064 | 0.0074 | 0.0105 | 0.0143 | 0.0205 | 0.0268 | 62% |
| Na–O | 2.318 | 2 | 0.0061 | 0.0068 | 0.0094 | 0.0127 | 0.0180 | 0.0235 | 70% |
| Na–O | 2.322 | 2 | 0.0065 | 0.0077 | 0.0113 | 0.0156 | 0.0224 | 0.0294 | 70% |
| Na–O | 2.340 | 2 | 0.0062 | 0.0069 | 0.0096 | 0.0130 | 0.0184 | 0.0240 | 67% |
| Na–O | 2.345 | 2 | 0.0067 | 0.0077 | 0.0109 | 0.0149 | 0.0213 | 0.0279 | 65% |
| Na–O | 2.391 | 2 | 0.0069 | 0.0083 | 0.0121 | 0.0167 | 0.0240 | 0.0315 | 69% |
| Na–O | 2.424 | 2 | 0.0077 | 0.0093 | 0.0139 | 0.0193 | 0.0278 | 0.0366 | 69% |
| Na–O | 2.426 | 2 | 0.0070 | 0.0086 | 0.0128 | 0.0177 | 0.0255 | 0.0335 | 59% |
| Na–O | 2.453 | 2 | 0.0094 | 0.0117 | 0.0182 | 0.0257 | 0.0374 | 0.0494 | 51% |
| Na–O | 2.459 | 2 | 0.0081 | 0.0101 | 0.0154 | 0.0215 | 0.0311 | 0.0409 | 55% |
| Na–O | 2.464 | 2 | 0.0079 | 0.0098 | 0.0147 | 0.0204 | 0.0295 | 0.0388 | 54% |
| Na–O | 2.465 | 2 | 0.0089 | 0.0123 | 0.0201 | 0.0287 | 0.0420 | 0.0555 | 49% |
| Na–O | 2.471 | 2 | 0.0083 | 0.0104 | 0.0161 | 0.0226 | 0.0328 | 0.0432 | 58% |
| Na–O | 2.471 | 2 | 0.0082 | 0.0105 | 0.0164 | 0.0230 | 0.0335 | 0.0441 | 51% |
| Na–O | 2.488 | 2 | 0.0093 | 0.0130 | 0.0212 | 0.0303 | 0.0443 | 0.0586 | 52% |
| Na–O | 2.501 | 2 | 0.0086 | 0.0110 | 0.0173 | 0.0243 | 0.0354 | 0.0467 | 46% |
| Na–O | 2.512 | 2 | 0.0097 | 0.0140 | 0.0232 | 0.0334 | 0.0490 | 0.0648 | 37% |
| Na–O | 2.569 | 2 | 0.0123 | 0.0204 | 0.0358 | 0.0520 | 0.0769 | 0.1020 | 26% |
| Na–O | 2.574 | 2 | 0.0116 | 0.0175 | 0.0298 | 0.0432 | 0.0636 | 0.0843 | 23% |
| Na–O | 2.659 | 2 | 0.0090 | 0.0136 | 0.0225 | 0.0322 | 0.0472 | 0.0623 | 35% |
| Na–O | 2.735 | 2 | 0.0147 | 0.0287 | 0.0523 | 0.0768 | 0.1141 | 0.1516 | 22% |
| Na–O | 2.906 | 2 | 0.0099 | 0.0168 | 0.0289 | 0.0419 | 0.0617 | 0.0817 | 27% |
| Na–O | 2.911 | 2 | 0.0128 | 0.0235 | 0.0420 | 0.0614 | 0.0910 | 0.1208 | 7% |
| Hg–O | 2.103 | 2 | 0.0025 | 0.0027 | 0.0031 | 0.0038 | 0.0050 | 0.0063 | 89% |
| Hg–O | 2.173 | 2 | 0.0029 | 0.0032 | 0.0041 | 0.0052 | 0.0071 | 0.0092 | 85% |
| Hg–O | 2.187 | 2 | 0.0031 | 0.0037 | 0.0051 | 0.0068 | 0.0096 | 0.0125 | 82% |
| Hg–O | 2.215 | 2 | 0.0031 | 0.0038 | 0.0054 | 0.0073 | 0.0104 | 0.0135 | 82% |
| Hg–O | 2.381 | 2 | 0.0045 | 0.0066 | 0.0107 | 0.0151 | 0.0221 | 0.0291 | 63% |
| Hg–O | 2.432 | 2 | 0.0052 | 0.0073 | 0.0119 | 0.0169 | 0.0247 | 0.0326 | 73% |
| Hg–O | 2.491 | 2 | 0.0057 | 0.0084 | 0.0140 | 0.0201 | 0.0294 | 0.0389 | 62% |
| Hg–O | 2.541 | 2 | 0.0054 | 0.0078 | 0.0128 | 0.0182 | 0.0266 | 0.0352 | 54% |
| Hg–O | 2.606 | 2 | 0.0050 | 0.0075 | 0.0123 | 0.0176 | 0.0258 | 0.0340 | 60% |
| Hg–O | 2.614 | 2 | 0.0055 | 0.0080 | 0.0132 | 0.0189 | 0.0277 | 0.0366 | 58% |
| Hg–O | 2.623 | 2 | 0.0076 | 0.0137 | 0.0245 | 0.0358 | 0.0530 | 0.0703 | 43% |
| Hg–O | 2.661 | 2 | 0.0068 | 0.0102 | 0.0171 | 0.0247 | 0.0363 | 0.0481 | 47% |

Where a shell is narrow, a measurement sees its thermal σ² and the static variance of its lengths added together. By kind, and split at any gap of over 0.2 Å, these are:

| Pair | Contacts in the primitive cell | Mean length (Å) | Static variance (Å²) | Thermal σ² at 20 K (Å²) | At 300 K | Range of lengths (Å) | Range of σ² at 300 K |
| --- | --- | --- | --- | --- | --- | --- | --- |
| H–O | 2 | 0.976 | 0.0000 | 0.0050 | 0.0050 | 0.976 to 0.976 | 0.0050 to 0.0050 |
| Na–H | 2 | 2.778 | 0.0000 | 0.0236 | 0.0356 | 2.778 to 2.778 | 0.0356 to 0.0356 |
| Hg–H | 4 | 2.575 | 0.0011 | 0.0142 | 0.0167 | 2.542 to 2.608 | 0.0155 to 0.0178 |
| N–O | 36 | 1.250 | 0.0003 | 0.0017 | 0.0018 | 1.230 to 1.286 | 0.0016 to 0.0020 |
| Na–N | 32 | 3.188 | 0.0399 | 0.0070 | 0.0224 | 2.851 to 3.514 | 0.0134 to 0.0318 |
| Na–O | 46 | 2.501 | 0.0263 | 0.0088 | 0.0288 | 2.316 to 2.911 | 0.0127 to 0.0768 |
| Hg–O | 24 | 2.419 | 0.0376 | 0.0048 | 0.0159 | 2.103 to 2.661 | 0.0038 to 0.0358 |

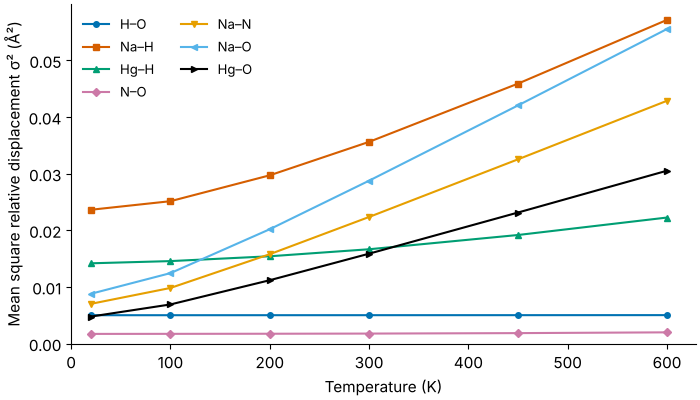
The mean σ² of each kind of near contact in F1. A stiff bond has a small value that rises slowly.

### Pair distribution

Every pair within 13.5 Å adds a Gaussian of variance σ² at its distance. With ρᵢⱼ(r) the pairs of two elements per Å and per atom, each counted from both of its atoms, ρ the atoms per Å³ and w an element's weight, G(r) = Σ wᵢ·wⱼ·ρᵢⱼ(r)/(⟨w⟩²·r) − 4πr·ρ. Here ρ = 1/12.258. For X-rays w is taken as the atomic number, and for neutrons it is the natural element's scattering length in pymatgen's table. That length is negative for H, whose pairs with the other elements give negative peaks. At 300 K, in 1/Å²:

| r (Å) | X-rays | neutrons |
| --- | --- | --- |
| 1.20 | 0.47 | 5.04 |
| 1.30 | 0.16 | 4.16 |
| 1.40 | −1.42 | −1.38 |
| 1.50 | −1.54 | −1.54 |
| 1.60 | −1.64 | −1.65 |
| 1.70 | −1.74 | −1.77 |
| 1.80 | −1.84 | −1.89 |
| 1.90 | −1.93 | −1.99 |
| 2.00 | −1.68 | −1.90 |
| 2.10 | 0.59 | 0.29 |
| 2.20 | 1.64 | 1.67 |
| 2.30 | −0.18 | −1.10 |
| 2.40 | −0.09 | −1.21 |
| 2.50 | 0.15 | −1.26 |
| 2.60 | −0.04 | −1.34 |
| 2.70 | −0.46 | −1.22 |
| 2.80 | −0.53 | −0.72 |
| 2.90 | 0.08 | 0.27 |
| 3.00 | 0.71 | 1.19 |
| 3.10 | 0.52 | 1.40 |
| 3.20 | −0.09 | 1.18 |
| 3.30 | −0.44 | 0.94 |
| 3.40 | 0.04 | 0.71 |
| 3.50 | 1.25 | 0.41 |
| 3.60 | 1.13 | 0.02 |
| 3.70 | −0.30 | −0.25 |
| 3.80 | −1.02 | −0.24 |
| 3.90 | −1.10 | −0.15 |
| 4.00 | −0.91 | −0.05 |
| 4.10 | −0.34 | 0.19 |
| 4.20 | 0.15 | 0.44 |
| 4.30 | 0.09 | 0.43 |
| 4.40 | −0.22 | 0.26 |
| 4.50 | −0.23 | 0.17 |
| 4.60 | 0.18 | 0.23 |
| 4.70 | 0.74 | 0.37 |
| 4.80 | 0.97 | 0.49 |
| 4.90 | 0.65 | 0.48 |
| 5.00 | 0.00 | 0.30 |
| 5.10 | −0.57 | 0.03 |
| 5.20 | −0.87 | −0.22 |
| 5.30 | −0.90 | −0.38 |
| 5.40 | −0.71 | −0.40 |
| 5.50 | −0.41 | −0.34 |
| 5.60 | −0.24 | −0.32 |
| 5.70 | −0.40 | −0.40 |
| 5.80 | −0.76 | −0.51 |
| 5.90 | −1.03 | −0.54 |
| 6.00 | −1.03 | −0.47 |
| 6.10 | −0.79 | −0.40 |
| 6.20 | −0.47 | −0.39 |
| 6.30 | −0.25 | −0.42 |
| 6.40 | −0.20 | −0.45 |
| 6.50 | −0.27 | −0.42 |
| 6.60 | −0.35 | −0.32 |
| 6.70 | −0.31 | −0.19 |
| 6.80 | −0.09 | −0.07 |
| 6.90 | 0.27 | 0.05 |
| 7.00 | 0.69 | 0.21 |
| 7.10 | 0.97 | 0.42 |
| 7.20 | 0.92 | 0.57 |
| 7.30 | 0.53 | 0.56 |
| 7.40 | 0.05 | 0.41 |
| 7.50 | −0.25 | 0.27 |
| 7.60 | −0.19 | 0.24 |
| 7.70 | 0.20 | 0.35 |
| 7.80 | 0.83 | 0.54 |
| 7.90 | 1.45 | 0.75 |
| 8.00 | 1.81 | 0.93 |

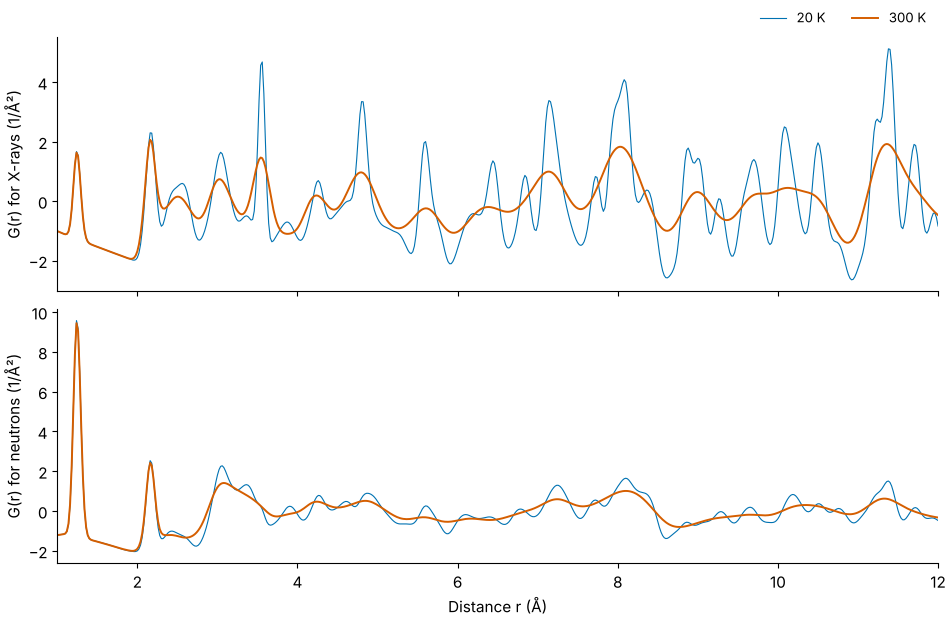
The reduced pair distribution function of F1 at 20 and 300 K, weighted for X-rays and for neutrons. The peaks' widths come from harmonic vibration alone, with no instrument's blur.

### Kinetic energies and isotopes

An atom's kinetic energy K is half of its share of every mode's energy, and its mean force constant is its mass times its mean square angular frequency. K exceeds the classical 3kT/2 by an amount that, when hot, goes as the force constant over the mass, so among one element's sites the stiffest draws the heavy isotopes most. Modes too soft to count elsewhere are given their classical energy here. For a nominal isotope one unit heavier than the element's mean mass m, whether or not it has one, ln β = (K/kT − 3/2)/(m + 1), to first order in the mass. For the first site below at 300 K that is (163.890/25.852 − 1.5)/(1.01 + 1) = 2410.14×10⁻³. Between two phases at equilibrium the difference of their 1000 ln β is the vibrational part of the fractionation, per thousand. In the heaviest elements the nucleus's size matters more.

| Element | Atoms | Nearest neighbour (Å) | K at 20 K (meV) | K at 300 K | K at 600 K | Force constant (N/m) | 1000 ln β at 300 K | At 600 K |
| --- | --- | --- | --- | --- | --- | --- | --- | --- |
| H | 2 | 0.976 | 161.650 | 163.890 | 177.352 | 271 | 2410.14 | 961.23 |
| N | 2 | 1.235 | 88.410 | 95.971 | 115.263 | 971 | 147.42 | 48.60 |
| N | 2 | 1.231 | 88.163 | 95.514 | 114.846 | 958 | 146.24 | 48.06 |
| N | 2 | 1.237 | 88.347 | 95.865 | 115.200 | 970 | 147.15 | 48.52 |
| N | 2 | 1.233 | 87.751 | 95.426 | 114.843 | 959 | 146.02 | 48.05 |
| N | 2 | 1.230 | 87.637 | 95.196 | 114.698 | 957 | 145.42 | 47.87 |
| N | 2 | 1.232 | 88.132 | 95.461 | 114.864 | 960 | 146.10 | 48.08 |
| O | 2 | 1.259 | 44.356 | 60.882 | 91.018 | 376 | 50.30 | 15.32 |
| O | 2 | 1.286 | 45.072 | 60.605 | 90.571 | 358 | 49.67 | 14.81 |
| O | 2 | 1.262 | 43.707 | 60.743 | 90.937 | 373 | 49.98 | 15.22 |
| O | 2 | 1.239 | 43.850 | 61.250 | 91.499 | 395 | 51.14 | 15.86 |
| O | 2 | 1.238 | 44.764 | 61.419 | 91.517 | 394 | 51.52 | 15.88 |
| O | 2 | 1.237 | 44.578 | 61.898 | 91.933 | 408 | 52.61 | 16.36 |
| O | 2 | 1.233 | 42.786 | 61.468 | 91.762 | 405 | 51.63 | 16.16 |
| O | 2 | 1.279 | 44.804 | 60.596 | 90.621 | 360 | 49.65 | 14.86 |
| O | 2 | 1.231 | 43.921 | 61.731 | 91.919 | 409 | 52.23 | 16.34 |
| O | 2 | 1.256 | 42.642 | 60.318 | 90.745 | 369 | 49.01 | 15.01 |
| O | 2 | 1.257 | 43.415 | 60.221 | 90.586 | 363 | 48.79 | 14.82 |
| O | 2 | 1.276 | 43.370 | 59.849 | 90.224 | 351 | 47.95 | 14.41 |
| O | 2 | 1.239 | 42.762 | 61.177 | 91.489 | 395 | 50.97 | 15.85 |
| O | 2 | 1.260 | 45.781 | 61.361 | 91.234 | 381 | 51.39 | 15.56 |
| O | 2 | 1.235 | 44.318 | 61.838 | 91.920 | 408 | 52.47 | 16.34 |
| O | 2 | 1.230 | 44.338 | 61.837 | 91.932 | 409 | 52.47 | 16.36 |
| O | 2 | 1.232 | 45.809 | 62.507 | 92.341 | 420 | 54.00 | 16.82 |
| O | 2 | 1.256 | 42.069 | 60.124 | 90.614 | 365 | 48.57 | 14.86 |
| O | 2 | 0.976 | 40.816 | 55.691 | 88.571 | 393 | 38.49 | 12.53 |
| Na | 2 | 2.318 | 15.747 | 41.141 | 78.760 | 44 | 3.81 | 0.97 |
| Na | 2 | 2.391 | 14.913 | 40.941 | 78.658 | 40 | 3.49 | 0.89 |
| Na | 2 | 2.316 | 16.929 | 41.509 | 78.949 | 51 | 4.40 | 1.12 |
| Hg | 2 | 2.173 | 7.390 | 39.578 | 77.970 | 134 | 0.15 | 0.04 |
| Hg | 2 | 2.103 | 7.418 | 39.700 | 78.036 | 155 | 0.18 | 0.05 |

## Limits

As a test, six supercells were drawn from the harmonic phonons' own distribution of displacements, with zero-point motion. This is the rms force that the harmonic constants miss in them, as a share of the whole, at the first of 100, 300 and 600 K where it passes 40%. The test's supercell is smaller than the phonons', and has harmonic constants of its own. A large share need not shift an element's mean frequency much.

| T (K) | All atoms of F1 | H | N | O | Na | Hg |
| --- | --- | --- | --- | --- | --- | --- |
| 100 | 26% | 41% | 21% | 29% | 33% | 27% |
| 300 | 41% | 50% | 26% | 49% | 49% | 45% |

The motion is harmonic, so the peaks are symmetric. These values have no error bar of their own. In F1 41% of the rms force at 300 K isn't harmonic, so its values at that temperature and above are rough. For H in F1 41% of the rms force isn't harmonic at 100 K, so that element's motion is rough from there. No separate long-range electric term is added to the phonons, so the splitting of longitudinal from transverse optical modes is missing at Γ and rough near it. A shell ends at the widest gap in its distances that begins within 1.35 times the shortest. For loose contacts a small change of structure can move that end far, so their counts and means can't be compared between polymorphs. The Na–H contacts stop at 2.778 Å, and the next is at 3.978 Å. The Hg–H contacts stop at 2.608 Å, and the next is at 4.735 Å. Neutrons are strongly absorbed by natural Hg, and that absorption is left out. Hydrogen's ln β is rough, since it is first order in a mass that doubles.
